# Compression and biaxial strain: Mg2SbP3O12, polymorph F1

The nominal charges in Mg2SbP3O12 are Mg +2, Sb +5, P +5 and O -2.

## Compression and biaxial strain of Mg2SbP3O12, polymorph F1

The elastic constants hold for small strains. These calculations go further, to see how the crystal stiffens under pressure, which of its bonds give way, and what it would cost to hold it to a substrate. They also follow its gap.

The values are for this polymorph's structure F2-1.

### The set-up

The settings and the unstrained structure are those of the elastic constants: VASP with plane waves up to 600 eV and r²SCAN+rVV10, in a cell of 36 atoms with a 3×3×3 k-mesh. There is no spin polarisation or spin–orbit coupling. Normal stresses first have the finite basis's offset taken off, which the strained cells put at 0.254 GPa, with tension positive, times the unstrained volume over the cell's own. The unstrained cell keeps a stress of -0.034 -0.037 -0.034 -0.002 0.000 0.006 GPa, with tension positive and in the order xx, yy, zz, yz, xz, xy. All pressures, stresses and energies here are counted from the unstrained cell's. A gap is the least over the k-mesh and the two k-points at which an earlier k-mesh had its band edges, so an edge that moved elsewhere, or to another k-point that was equivalent before the strain, would be missed. The k-points are in the calculated cell's reciprocal vectors. A relaxation starts from a guess in the open learned potential PET-OMat, as far as that stays near the start, and DFT takes it to forces under 10 meV/Å, or 20 after eight points. One that doesn't get there may end by repeating its best geometry. For each point the listings have VASP's last cycle, its energy in eV and its stress, and then the largest force. The stress is in kbar, in the order xx, yy, zz, xy, yz, zx, and is positive in compression, so a tenth of the mean of the first three is a pressure in GPa. The unstrained cell's last point was:

```
DAV:  14    -0.346802202789E+03   -0.56134E-08   -0.75942E-08  2384   0.465E-03
   1 F= -.34680220E+03 E0= -.34680220E+03  d E =-.394441E-18
  in kB      -2.20042    -2.17250    -2.19316    -0.06495     0.01739    -0.00333
```

The levels, in eV, are:

```
on the mesh  k = 0.0000 -0.3333 0.3333  highest filled 3.3443  lowest empty 6.7214
on the mesh  k = 0.0000 0.0000 0.0000  highest filled 3.2967  lowest empty 6.4245
at an edge   k = 0.0000 0.5000 0.0000  highest filled 3.3720  lowest empty 6.7450
at an edge   k = 0.0000 0.0000 0.0000  highest filled 3.2968  lowest empty 6.4245
```

The gap is 6.4245 − 3.3720 = 3.0525 eV.

### Under pressure

At each pressure the cell and the atoms relax to the least enthalpy, E + PV. The cell keeps its atoms and whatever symmetry it has, so a transition that needs a larger or less symmetric one would not show. Space groups are those found within 0.01 Å.

At a target of 2.00 GPa the points were:

```
point 1
DAV:  10    -0.346753384985E+03    0.80561E-06   -0.26886E-06  3608   0.257E-02
   1 F= -.34675338E+03 E0= -.34675338E+03  d E =-.251443E-27
  in kB      16.38154    15.85576    16.08102    -0.58648     0.12464     0.21080
  largest force 19.5 meV/Å
point 2
DAV:   7    -0.346744238475E+03   -0.15584E-05   -0.76621E-06  4360   0.284E-02
   1 F= -.34674424E+03 E0= -.34674424E+03  d E =-.215832E-31
  in kB      18.22685    18.21611    18.18140    -0.23899     0.03438     0.05493
  largest force 7.8 meV/Å
point 3
DAV:   6    -0.346744768435E+03    0.14739E-05   -0.33222E-06  3432   0.229E-02
   1 F= -.34674477E+03 E0= -.34674477E+03  d E =-.230195E-23
  in kB      17.41903    17.47602    17.38418    -0.12379    -0.00688     0.02260
  largest force 2.9 meV/Å
```

The last point's cell, positions and forces are:

```
  volume of cell :      385.80
      direct lattice vectors                 reciprocal lattice vectors
     7.740809514 -0.020604274  0.009661918     0.129323478  0.070668108  0.040121828
    -3.765377564  6.877029476  0.024053267     0.000288761  0.145295162  0.078499957
    -0.108821242 -3.912161233  7.241399215    -0.000173510 -0.000576907  0.137780577

 POSITION                                       TOTAL-FORCE (eV/Angst)
 -----------------------------------------------------------------------------------
     -0.22548     -0.07154      4.23970        -0.000056     -0.000853     -0.000147
      3.75126      5.80144      1.90207         0.000197     -0.000634      0.000597
      0.27932      2.06477      0.56978        -0.000201      0.002020      0.000260
      0.23180      2.96234      2.94094         0.000764      0.001758     -0.002141
      5.84867      0.63711      2.56705        -0.001395     -0.001957      0.000406
      1.97224      1.28745      2.24167        -0.000034      0.001937     -0.001767
      5.78604     -1.75389      3.54391         0.001485     -0.001133      0.000211
      1.99829      3.66743      1.32063         0.000781      0.000524     -0.000319
     -0.12097      5.81153      1.78040        -0.000709     -0.002144     -0.000216
     -0.27918      0.90289      6.69434         0.000040     -0.001550      0.002514
      3.98758     -2.86727      5.49471         0.000709      0.002144      0.000216
      4.14579      2.04138      0.58077        -0.000040      0.001550     -0.002514
     -1.86599      6.51701      0.11474        -0.000979     -0.002654      0.000780
      5.73260     -3.57275      7.16037         0.000979      0.002654     -0.000780
     -1.88932      4.17194      1.11202        -0.000406     -0.001354      0.000803
      5.75593     -1.22768      6.16310         0.000406      0.001354     -0.000803
      3.58729      0.87950      6.70534         0.000201     -0.002020     -0.000260
      3.63481     -0.01807      4.33417        -0.000764     -0.001758      0.002141
      4.09209      3.01580      3.03541         0.000056      0.000853      0.000147
      0.11535     -2.85718      5.37304        -0.000197      0.000634     -0.000597
      1.89437      1.65681      5.03345         0.000034     -0.001937      0.001767
     -1.98206      2.30716      4.70806         0.001395      0.001957     -0.000406
      1.86832     -0.72317      5.95448        -0.000781     -0.000524      0.000319
     -1.91943      4.69816      3.73121        -0.001485      0.001133     -0.000211
      3.88075      0.85625      2.48504        -0.000366     -0.000138     -0.000102
      0.00000      0.00000      0.00000         0.000000     -0.000000      0.000000
      3.81599     -1.96638      3.62553         0.000000     -0.000000      0.000000
     -0.01414      2.08802      4.79007         0.000366      0.000138      0.000102
      6.54589     -0.57436      3.06209        -0.000408     -0.001142      0.000719
      1.15548      2.46110      1.85501         0.000948      0.000203      0.000005
     -1.04427      5.40911      0.65402        -0.000880      0.000013      0.000342
      4.91088     -2.46485      6.62109         0.000880     -0.000013     -0.000342
      2.71113      0.48317      5.42011        -0.000948     -0.000203     -0.000005
     -2.67928      3.51862      4.21303         0.000408      0.001142     -0.000719
      3.92563      3.90767      1.25791        -0.000291      0.000748      0.000952
     -0.05902     -0.96340      6.01721         0.000291     -0.000748     -0.000952
 -----------------------------------------------------------------------------------
    total drift:                                0.000000     -0.000000      0.000000
```

The levels, in eV, are:

```
on the mesh  k = 0.0000 -0.3333 0.3333  highest filled 3.6378  lowest empty 7.0618
on the mesh  k = 0.0000 0.0000 0.0000  highest filled 3.5922  lowest empty 6.7588
at an edge   k = 0.0000 0.5000 0.0000  highest filled 3.6558  lowest empty 7.0654
at an edge   k = 0.0000 0.0000 0.0000  highest filled 3.5920  lowest empty 6.7587
```

The gap is 6.7587 − 3.6558 = 3.1029 eV.

At a target of 5.00 GPa the points were:

```
point 1
DAV:  11    -0.346537855211E+03   -0.52396E-06   -0.22656E-06  3560   0.225E-02
   1 F= -.34653786E+03 E0= -.34653786E+03  d E =-.372336E-12
  in kB      44.25546    43.79702    44.15353    -0.25223     0.46142     0.03428
  largest force 55.3 meV/Å
point 2
DAV:   7    -0.346497302061E+03   -0.98164E-06   -0.23980E-06  3440   0.312E-02
   1 F= -.34649730E+03 E0= -.34649730E+03  d E =-.660125E-19
  in kB      48.26074    48.19428    48.48386    -0.17369     0.16063     0.04941
  largest force 8.6 meV/Å
point 3
DAV:   6    -0.346499008915E+03    0.79719E-06   -0.10540E-06  3184   0.163E-02
   1 F= -.34649901E+03 E0= -.34649901E+03  d E =-.481285E-36
  in kB      47.10729    47.20220    47.15604    -0.11249    -0.00297     0.01994
  largest force 4.5 meV/Å
point 4
DAV:   6    -0.346496029945E+03   -0.19605E-06   -0.94312E-07  2920   0.213E-02
   1 F= -.34649603E+03 E0= -.34649603E+03  d E =-.459501E-28
  in kB      47.44856    47.55609    47.49129    -0.08093    -0.00260     0.00505
  largest force 4.5 meV/Å
```

The last point's cell, positions and forces are:

```
  volume of cell :      374.34
      direct lattice vectors                 reciprocal lattice vectors
     7.647018040 -0.039920931  0.018184647     0.131049893  0.071779860  0.039848206
    -3.737196158  6.795621815  0.049446895     0.000580886  0.146903837  0.078224708
    -0.089427562 -3.828792915  7.191031248    -0.000335393 -0.001191655  0.138423457

 POSITION                                       TOTAL-FORCE (eV/Angst)
 -----------------------------------------------------------------------------------
     -0.19167     -0.03081      4.21408         0.000949     -0.000587     -0.000102
      3.72090      5.73855      1.91531         0.000904     -0.000672      0.000373
      0.23952      2.02800      0.58308        -0.000787      0.001064      0.000154
      0.18992      2.93411      2.94697        -0.000739      0.000078     -0.000560
      5.80181      0.65798      2.54775         0.000487     -0.000301      0.000408
      1.91795      1.24898      2.25802        -0.000824      0.000295     -0.000248
      5.74435     -1.73855      3.53178        -0.000575     -0.000819      0.000380
      1.94588      3.63129      1.32741         0.000511      0.000665     -0.000281
     -0.09688      5.74851      1.79804         0.000131     -0.001007     -0.000013
     -0.24096      0.93820      6.65880         0.000347     -0.000594      0.000695
      3.91727     -2.82160      5.46063        -0.000131      0.001007      0.000013
      4.06136      1.98871      0.59987        -0.000347      0.000594     -0.000695
     -1.83237      6.47044      0.13698         0.000117     -0.001699      0.000434
      5.65277     -3.54353      7.12168        -0.000117      0.001699     -0.000434
     -1.85432      4.11482      1.12536        -0.000453     -0.001161      0.000245
      5.67472     -1.18791      6.13330         0.000453      0.001161     -0.000245
      3.58087      0.89891      6.67558         0.000787     -0.001064     -0.000154
      3.63047     -0.00720      4.31170         0.000739     -0.000078      0.000560
      4.01207      2.95772      3.04459        -0.000949      0.000587      0.000102
      0.09949     -2.81164      5.34335        -0.000904      0.000672     -0.000373
      1.90245      1.67793      5.00064         0.000824     -0.000295      0.000248
     -1.98141      2.26893      4.71092        -0.000487      0.000301     -0.000408
      1.87451     -0.70439      5.93126        -0.000511     -0.000665      0.000281
     -1.92396      4.66546      3.72689         0.000575      0.000819     -0.000380
      3.83584      0.85423      2.47556        -0.000040     -0.000186      0.000172
      0.00000      0.00000      0.00000        -0.000000     -0.000000      0.000000
      3.77880     -1.93436      3.60461        -0.000000     -0.000000      0.000000
     -0.01545      2.07268      4.78310         0.000040      0.000186     -0.000172
      6.49128     -0.55358      3.04599         0.000847     -0.000270      0.000132
      1.11013      2.42449      1.86670         0.000611     -0.000152      0.000029
     -1.01868      5.35710      0.67098        -0.000759      0.000256      0.000252
      4.83908     -2.43019      6.58768         0.000759     -0.000256     -0.000252
      2.71026      0.50242      5.39196        -0.000611      0.000152     -0.000029
     -2.67088      3.48049      4.21267        -0.000847      0.000270     -0.000132
      3.87002      3.85109      1.27487        -0.000216     -0.001074      0.004311
     -0.04963     -0.92419      5.98379         0.000216      0.001074     -0.004311
 -----------------------------------------------------------------------------------
    total drift:                                0.000000      0.000000     -0.000000
```

The levels, in eV, are:

```
on the mesh  k = 0.0000 -0.3333 0.3333  highest filled 4.0140  lowest empty 7.5277
on the mesh  k = 0.0000 0.0000 0.0000  highest filled 3.9686  lowest empty 7.2182
at an edge   k = 0.0000 0.5000 0.0000  highest filled 4.0209  lowest empty 7.5043
at an edge   k = 0.0000 0.0000 0.0000  highest filled 3.9686  lowest empty 7.2182
```

The gap is 7.2182 − 4.0209 = 3.1973 eV.

At a target of 10.00 GPa the points were:

```
point 1
DAV:  10    -0.345921013386E+03   -0.30374E-06   -0.16137E-06  3456   0.328E-02
   1 F= -.34592101E+03 E0= -.34592101E+03  d E =-.167610E-36
  in kB      90.71788    90.10540    91.83386    -1.28631     1.06245     0.60392
  largest force 70.7 meV/Å
point 2
DAV:   9    -0.345792688279E+03    0.22674E-06   -0.19424E-06  3248   0.272E-02
   1 F= -.34579269E+03 E0= -.34579269E+03  d E =-.145063E-14
  in kB      97.98411    97.95153    98.43482    -0.22327     0.13860     0.09786
  largest force 10.4 meV/Å
point 3
DAV:   5    -0.345793885920E+03   -0.14394E-05   -0.11812E-05  4464   0.197E-02
   1 F= -.34579389E+03 E0= -.34579389E+03  d E =-.519033E-34
  in kB      97.50952    97.55695    97.54786    -0.08089     0.00736     0.01227
  largest force 2.9 meV/Å
```

The last point's cell, positions and forces are:

```
  volume of cell :      359.20
      direct lattice vectors                 reciprocal lattice vectors
     7.512474195 -0.057216501  0.025633855     0.133533808  0.073125375  0.039584072
    -3.687441768  6.689900200  0.080756769     0.000868976  0.149017105  0.077946852
    -0.071412652 -3.726378497  7.124805880    -0.000490282 -0.001952141  0.139328789

 POSITION                                       TOTAL-FORCE (eV/Angst)
 -----------------------------------------------------------------------------------
     -0.14993      0.01626      4.17964         0.000888      0.001670      0.000289
      3.67869      5.65970      1.92826         0.002125      0.001262     -0.001339
      0.18964      1.98386      0.59700        -0.000587     -0.002195     -0.000002
      0.13743      2.90034      2.95110        -0.001128     -0.000095      0.001583
      5.72639      0.68663      2.51955         0.000906      0.002516     -0.001000
      1.84566      1.20163      2.27525         0.000368     -0.001412      0.000293
      5.67772     -1.71747      3.51357        -0.002068      0.000144     -0.000993
      1.87643      3.58814      1.33238        -0.000675     -0.000116     -0.000593
     -0.06172      5.66533      1.82033         0.001323      0.001095      0.000922
     -0.19224      0.97724      6.61251         0.000564      0.001475     -0.001246
      3.81534     -2.75903      5.41087        -0.001323     -0.001095     -0.000922
      3.94586      1.92907      0.61868        -0.000564     -0.001475      0.001246
     -1.78096      6.40839      0.16432         0.000647      0.001934     -0.001103
      5.53458     -3.50209      7.06688        -0.000647     -0.001934      0.001103
     -1.80095      4.03851      1.14155         0.000045     -0.000201     -0.000147
      5.55457     -1.13220      6.08964        -0.000045      0.000201      0.000147
      3.56398      0.92245      6.63419         0.000587      0.002195      0.000002
      3.61619      0.00596      4.28009         0.001128      0.000095     -0.001583
      3.90355      2.89004      3.05155        -0.000888     -0.001670     -0.000289
      0.07493     -2.75339      5.30294        -0.002125     -0.001262      0.001339
      1.90796      1.70468      4.95594        -0.000368      0.001412     -0.000293
     -1.97277      2.21967      4.71164        -0.000906     -0.002516      0.001000
      1.87719     -0.68184      5.89882         0.000675      0.000116      0.000593
     -1.92410      4.62377      3.71763         0.002068     -0.000144      0.000993
      3.76700      0.84838      2.46273        -0.000080     -0.000011      0.000155
      0.00000      0.00000      0.00000        -0.000000     -0.000000     -0.000000
      3.72053     -1.89180      3.57522        -0.000000     -0.000000     -0.000000
     -0.01338      2.05792      4.76847         0.000080      0.000011     -0.000155
      6.40600     -0.52484      3.02220         0.000617      0.000198     -0.000293
      1.05133      2.38049      1.87747         0.000627     -0.000907      0.000319
     -0.97913      5.28734      0.69179        -0.000234      0.000692     -0.000117
      4.73274     -2.38103      6.53941         0.000234     -0.000692      0.000117
      2.70229      0.52581      5.35372        -0.000627      0.000907     -0.000319
     -2.65238      3.43114      4.20900        -0.000617     -0.000198      0.000293
      3.79475      3.78266      1.29366        -0.001007      0.000608     -0.001470
     -0.04113     -0.87636      5.93753         0.001007     -0.000608      0.001470
 -----------------------------------------------------------------------------------
    total drift:                                0.000000      0.000000      0.000000
```

The levels, in eV, are:

```
on the mesh  k = 0.0000 -0.3333 0.3333  highest filled 4.5329  lowest empty 8.2107
on the mesh  k = 0.0000 0.0000 0.0000  highest filled 4.4848  lowest empty 7.8949
at an edge   k = 0.0000 0.5000 0.0000  highest filled 4.5252  lowest empty 8.1491
at an edge   k = 0.0000 0.0000 0.0000  highest filled 4.4848  lowest empty 7.8948
```

The gap is 7.8948 − 4.5329 = 3.3619 eV.

Together, the points are:

| pressure (GPa) | volume (Å³/atom) | energy (meV/atom) | a, b, c (Å) | space group | gap (eV) | Mg–O (Å) | P–O (Å) | Sb–O (Å) |
| --- | --- | --- | --- | --- | --- | --- | --- | --- |
| 0.000 | 10.972 | 0.00 | 7.8106, 7.9062, 8.3016 | P-1 | 3.053 | 2.1016 | 1.5441 | 1.9892 |
| 1.968 | 10.717 | 1.60 | 7.7408, 7.8404, 8.2313 | P-1 | 3.103 | 2.0815 | 1.5422 | 1.9839 |
| 4.983 | 10.398 | 8.50 | 7.6471, 7.7556, 8.1473 | P-1 | 3.197 | 2.0577 | 1.5393 | 1.9762 |
| 9.998 | 9.978 | 28.01 | 7.5127, 7.6393, 8.0408 | P-1 | 3.362 | 2.0275 | 1.5347 | 1.9646 |

By 10.00 GPa the crystal's lengths have changed by -3.12% on average, and its mean bond lengths by -3.53% for Mg–O, -0.60% for P–O and -1.24% for Sb–O. The columns of bonds follow the same pairs of atoms at every pressure, those that at rest are within 1.2 times an atom's nearest distance and under 1 Å longer than the sum of the covalent radii, or else under 1.1 times that sum, counting only a cation's distances to anions.

The Birch–Murnaghan equation of third order is P = (3K/2)(x⁷ − x⁵)[1 + (3/4)(K′ − 4)(x² − 1)], with x = (V₀/V)^(1/3). With V₀ held at 10.972 Å³/atom, a fit to 4 points gives K = 78.1 ± 0.6 GPa and K′ = 6.32 ± 0.20, where the error bars are the standard errors of the fit. It returns the pressures 0.000 1.983 4.972 10.000 GPa, and misses none by more than 0.016. A single crystal under pressure has the same stress everywhere, so K should equal Reuss's bound from the elastic tensor, which is 77.6 GPa.

The parabola through the three points nearest to zero pressure gives the gap a slope of +23.4 ± 3.5 meV/GPa. Against the logarithm of the volume the slope, which is the gap's deformation potential, is -1.70 ± 0.22 eV. The error bar is the largest change as further points join the fit.

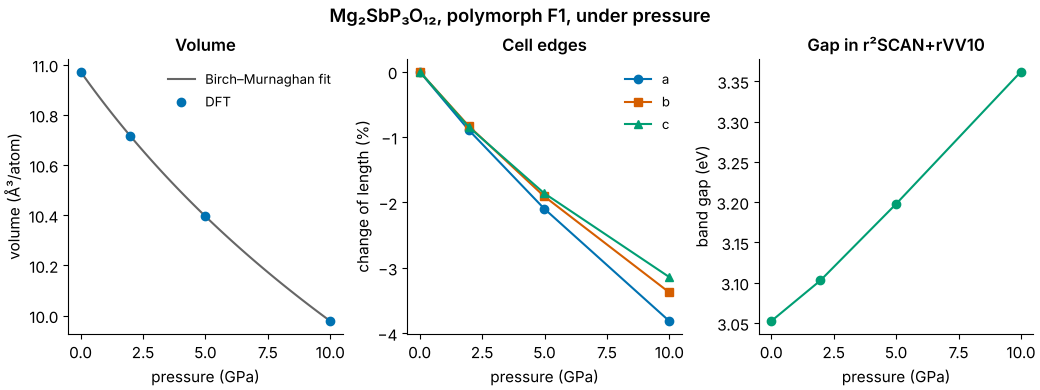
The volume of polymorph F1 against pressure (left), and the change in its cell's edges (middle) and its gap in DFT (right). That is the conventional P-1 cell of these runs, whose a, b and c at rest are 7.81, 7.91 and 8.30 Å. At 10.00 GPa the volume is 9.1% smaller than at rest.

### As a strained film

The (0 0 1) planes are the lattice's most widely spaced, with the normal (0.00, 0.00, 1.00), and are the one orientation tried for a film. That plane is stretched or squeezed equally in all directions, as a substrate would hold it, with a positive misfit for a stretch, while the atoms, the thickness and the tilt of the cell's third axis relax. The cell is bulk crystal, with no surface or interface.

At a misfit of -2.0% the points were:

```
point 1
DAV:  10    -0.346632610483E+03   -0.51263E-06   -0.11434E-06  3456   0.239E-02
   1 F= -.34663261E+03 E0= -.34663261E+03  d E =-.222996E-23
  in kB      31.39964    31.49338    -5.68766    -6.81965    -0.52274     0.01022
  largest force 50.9 meV/Å
point 2
DAV:   7    -0.346633992704E+03   -0.64721E-06   -0.59261E-06  3776   0.267E-02
   1 F= -.34663399E+03 E0= -.34663399E+03  d E =-.117228E-27
  in kB      33.73544    32.44389    -1.81374    -6.74482     0.13666     0.04167
  largest force 7.7 meV/Å
```

The last point's cell, positions and forces are:

```
  volume of cell :      382.50
      direct lattice vectors                 reciprocal lattice vectors
     7.654431891 -0.000625289  0.006694859     0.130614346  0.070991657  0.039698919
    -3.705793465  6.804410181  0.024520375    -0.000055876  0.146653506  0.077581442
    -0.120240376 -3.876857844  7.328403050    -0.000119136 -0.000555548  0.136159527

 POSITION                                       TOTAL-FORCE (eV/Angst)
 -----------------------------------------------------------------------------------
     -0.21494     -0.06303      4.29894        -0.001820      0.001757     -0.001832
      3.74405      5.76505      1.92959        -0.000120      0.002824     -0.001587
      0.26684      2.04574      0.56861         0.001840     -0.000261     -0.001661
      0.20953      2.93780      2.96104         0.000350      0.001243      0.002245
      5.79726      0.66428      2.59519         0.002323      0.002896     -0.003102
      1.93491      1.26681      2.26672         0.002587     -0.000215      0.002257
      5.73377     -1.72841      3.58266        -0.000892     -0.000987      0.001163
      1.96645      3.64915      1.33206        -0.000379      0.000401      0.000903
     -0.08829      5.75825      1.80474         0.000277      0.002497     -0.000042
     -0.25234      0.89960      6.78307         0.001799      0.002574     -0.001796
      3.91669     -2.83132      5.55488        -0.000277     -0.002497      0.000042
      4.08074      2.02733      0.57654        -0.001799     -0.002574      0.001796
     -1.81027      6.47210      0.11564        -0.000492      0.002219     -0.003266
      5.63867     -3.54518      7.24398         0.000492     -0.002219      0.003266
     -1.83926      4.12299      1.12416         0.000823     -0.001914      0.001826
      5.66766     -1.19606      6.23546        -0.000823      0.001914     -0.001826
      3.56156      0.88118      6.79101        -0.001840      0.000261      0.001661
      3.61887     -0.01087      4.39858        -0.000350     -0.001243     -0.002245
      4.04334      2.98996      3.06068         0.001820     -0.001757      0.001832
      0.08435     -2.83812      5.43003         0.000120     -0.002824      0.001587
      1.89349      1.66012      5.09290        -0.002587      0.000215     -0.002257
     -1.96886      2.26264      4.76443        -0.002323     -0.002896      0.003102
      1.86194     -0.72222      6.02756         0.000379     -0.000401     -0.000903
     -1.90537      4.65534      3.77695         0.000892      0.000987     -0.001163
      3.83533      0.85978      2.53213        -0.000526     -0.000036     -0.000485
      0.00000      0.00000      0.00000        -0.000000      0.000000      0.000000
      3.76710     -1.93874      3.66755        -0.000000      0.000000      0.000000
     -0.00693      2.06714      4.82749         0.000526      0.000036      0.000485
      6.48925     -0.54548      3.10147        -0.000639     -0.000470      0.000511
      1.12528      2.44074      1.86593        -0.005336     -0.005289      0.001810
     -0.99727      5.36297      0.66466        -0.000355      0.001479     -0.000687
      4.82566     -2.43604      6.69496         0.000355     -0.001479      0.000687
      2.70312      0.48619      5.49369         0.005336      0.005289     -0.001810
     -2.66085      3.47240      4.25814         0.000639      0.000470     -0.000511
      3.89239      3.88074      1.27220         0.000963      0.000362      0.001419
     -0.06399     -0.95381      6.08741        -0.000963     -0.000362     -0.001419
 -----------------------------------------------------------------------------------
    total drift:                               -0.000000      0.000000     -0.000000
```

The levels, in eV, are:

```
on the mesh  k = 0.0000 -0.3333 0.3333  highest filled 3.7217  lowest empty 7.1677
on the mesh  k = 0.0000 0.0000 0.0000  highest filled 3.6711  lowest empty 6.8663
at an edge   k = 0.0000 0.5000 0.0000  highest filled 3.7291  lowest empty 7.1701
at an edge   k = 0.0000 0.0000 0.0000  highest filled 3.6713  lowest empty 6.8664
```

The gap is 6.8663 − 3.7291 = 3.1372 eV.

At a misfit of +2.0% the points were:

```
point 1
DAV:  11    -0.346657499611E+03   -0.55464E-06   -0.22449E-06  3512   0.219E-02
   1 F= -.34665750E+03 E0= -.34665750E+03  d E =-.112422E-13
  in kB     -32.28657   -27.32847     0.96700     7.68265     0.19354     0.00107
  largest force 29.4 meV/Å
point 2
DAV:   7    -0.346658779117E+03    0.97897E-06   -0.65513E-06  3744   0.232E-02
   1 F= -.34665878E+03 E0= -.34665878E+03  d E =-.210744E-23
  in kB     -33.66807   -28.17740    -2.42447     7.82960    -0.07569    -0.02509
  largest force 6.0 meV/Å
```

The last point's cell, positions and forces are:

```
  volume of cell :      407.63
      direct lattice vectors                 reciprocal lattice vectors
     7.966859572 -0.000643570 -0.006986811     0.125561502  0.068468424  0.041047239
    -3.857045173  7.082162435 -0.014814949     0.000081431  0.141411150  0.079828201
    -0.138116024 -4.084464169  7.235538542     0.000121412  0.000355658  0.138409800

 POSITION                                       TOTAL-FORCE (eV/Angst)
 -----------------------------------------------------------------------------------
     -0.29408     -0.16210      4.21861         0.000450     -0.000870     -0.000130
      3.79972      5.94430      1.84595        -0.000963     -0.002393      0.001762
      0.35653      2.15393      0.55001        -0.000996     -0.000303      0.001599
      0.33006      3.04020      2.91181         0.001035      0.000610     -0.001930
      5.95339      0.57264      2.56915         0.000866     -0.004335      0.004016
      2.09479      1.37328      2.18554        -0.002216      0.002256     -0.003263
      5.89142     -1.80841      3.51828         0.000867      0.001710     -0.001637
      2.11651      3.74869      1.29500         0.000157     -0.000892      0.000298
     -0.19212      5.96168      1.72858         0.000083     -0.000009     -0.002131
     -0.37254      0.84566      6.66364        -0.001890     -0.001198      0.002321
      4.16382     -2.96463      5.48516        -0.000083      0.000009      0.002131
      4.34424      2.15139      0.55010         0.001890      0.001198     -0.002321
     -1.96881      6.63630      0.07781         0.002144     -0.002950      0.003682
      5.94051     -3.63925      7.13593        -0.002144      0.002950     -0.003682
     -1.98975      4.31106      1.07760        -0.000110      0.000943     -0.000790
      5.96145     -1.31400      6.13614         0.000110     -0.000943      0.000790
      3.61517      0.84312      6.66372         0.000996      0.000303     -0.001599
      3.64164     -0.04315      4.30193        -0.001035     -0.000610      0.001930
      4.26578      3.15915      2.99513        -0.000450      0.000870      0.000130
      0.17198     -2.94725      5.36779         0.000963      0.002393     -0.001762
      1.87690      1.62377      5.02820         0.002216     -0.002256      0.003263
     -1.98169      2.42441      4.64458        -0.000866      0.004335     -0.004016
      1.85519     -0.75164      5.91874        -0.000157      0.000892     -0.000298
     -1.91972      4.80546      3.69546        -0.000867     -0.001710      0.001637
      3.97944      0.83492      2.45163        -0.000863     -0.000627      0.000401
      0.00000      0.00000      0.00000         0.000000      0.000000     -0.000000
      3.91437     -2.04255      3.61428         0.000000      0.000000     -0.000000
     -0.00774      2.16213      4.76211         0.000863      0.000627     -0.000401
      6.67399     -0.63909      3.04367         0.000663      0.000425     -0.001332
      1.26073      2.54710      1.82207         0.000374     -0.000254      0.000732
     -1.12765      5.53562      0.61408         0.000302     -0.000215      0.000575
      5.09935     -2.53856      6.59965        -0.000302      0.000215     -0.000575
      2.71097      0.44996      5.39166        -0.000374      0.000254     -0.000732
     -2.70230      3.63614      4.17007        -0.000663     -0.000425      0.001332
      4.04640      4.03288      1.21427         0.000020      0.000490     -0.001005
     -0.07470     -1.03583      5.99947        -0.000020     -0.000490      0.001005
 -----------------------------------------------------------------------------------
    total drift:                                0.000000     -0.000000     -0.000000
```

The levels, in eV, are:

```
on the mesh  k = 0.3333 0.3333 0.0000  highest filled 2.9812  lowest empty 6.3928
on the mesh  k = 0.0000 0.0000 0.0000  highest filled 2.9324  lowest empty 6.0087
at an edge   k = 0.0000 0.5000 0.0000  highest filled 3.0284  lowest empty 6.3469
at an edge   k = 0.0000 0.0000 0.0000  highest filled 2.9321  lowest empty 6.0085
```

The gap is 6.0085 − 3.0284 = 2.9801 eV.

The stress that the unstrained cell keeps does work on any strain, which would favour one sign. So the strain energy is the energy less V₀ σ₀:ε, where ε is the whole strain of the relaxed cell. Together, the points are:

| misfit (%) | energy (meV/atom) | strain energy (meV/atom) | from the elastic tensor (meV/atom) | mean tension in the plane (GPa) | strain along the normal (%) | space group | gap (eV) |
| --- | --- | --- | --- | --- | --- | --- | --- |
| -2.0 | 4.67 | 4.60 | 4.32 | -3.536 | 0.83 | P-1 | 3.137 |
| 0.0 | 0.00 | 0.00 | 0.00 | 0.000 | 0.00 | P-1 | 3.053 |
| 2.0 | 3.98 | 4.06 | 4.32 | 2.881 | -0.81 | P-1 | 2.980 |

The elastic tensor gives this plane a biaxial modulus M of 157.8 GPa, an energy of M e² per volume, and a strain along the normal of -0.41 e. The strain energies depart from that as the response stops being linear.

A strain can split a band edge or change which band it is, so the gap's slope is given for each side, from the unstrained point and the nearest other. For each 1% by which the misfit rises it is -42 meV when squeezed and -36 meV when stretched.

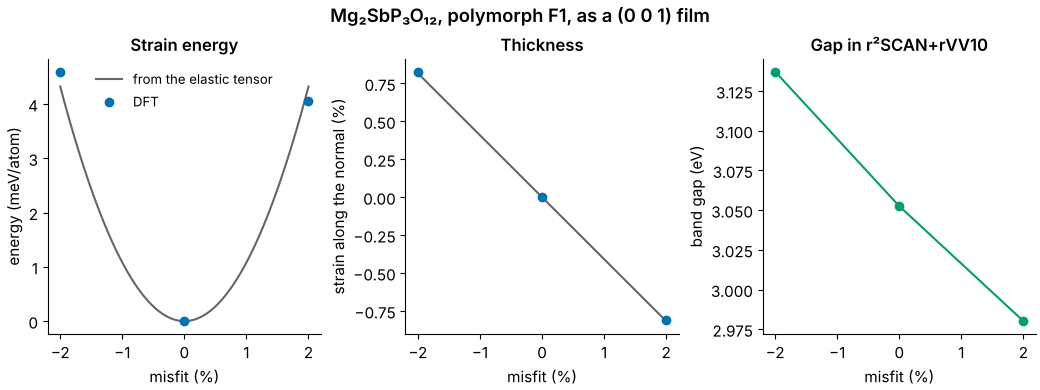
The strain energy of polymorph F1 when its (0 0 1) plane is stretched or squeezed equally in all directions (left), and its strain along the normal (middle) and its gap in DFT (right). The grey lines are what the elastic tensor predicts.

### How far to trust it

The error bars are those of the fits, and leave out the functional's error and the effect of temperature. These runs follow this polymorph alone, in its own cell and symmetry, so they would miss most transitions. These gaps are those of r²SCAN+rVV10, which are usually too small, so their changes mean more than their sizes.
